# Thermoelectric transport: TaBi6SbF40, polymorph F2

The bands are VASP's, in r²SCAN, with a Hubbard U where the polymorph has one.

The nominal charges in TaBi6SbF40 are Ta +5, Bi +5, Sb +5 and F -1.

## Thermoelectric transport in TaBi6SbF40 (F2)

The values are those of one ordering, F2-1, which stands for 65% of the polymorph at 300 K. The other orderings are left out, and so is the scattering by disorder. The bands, and any rates of scattering, are those of the calculation of the carriers.

### From the bands alone

The Seebeck coefficient S is the mean entropy that a carrier takes with it, over its charge. It depends on how the time between collisions changes with energy, and not on its size, so with few carriers, all of one kind, the bands nearly settle it. Rigid bands are filled to each doping. Two simple models show how much it hangs on the scattering: one time for all carriers, and a rate in proportion to the density of states, as sound waves give. σ/τ is the conductivity for each second of that one time. A mean S is tr(σS)/tr σ, in which each direction counts by its conductivity, so off-diagonal terms can put it outside the three entries shown. The second model's rate can turn the sign of S, which is that model's doing and no prediction. Where heat excites about as many carriers as the doping gives, electrons and holes cancel in S, which then hangs on the gap and on the ratio of their times.

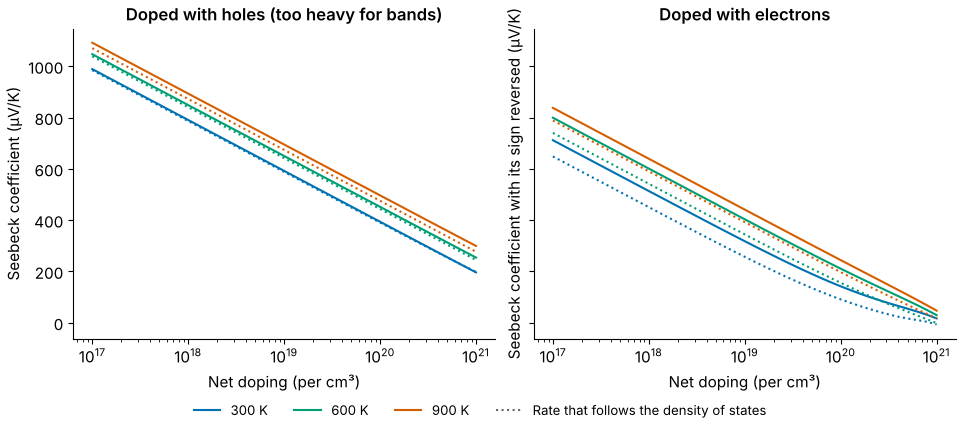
The Seebeck coefficient of TaBi6SbF40 (F2) from its bands alone, for grains side by side. Solid lines give every carrier the same time between collisions, and dotted ones a rate of scattering in proportion to the density of states. Where the carriers are too heavy for bands, the values are only formal.

With holes, which are too heavy for band transport, so that these are formal values, BoltzTraP2's sums give the following, with S in μV/K:

| T (K) | Net doping per cm³ | Fermi level into the band (eV) | S xx | S yy | S zz | Mean S | Mean S in the second model | σ/τ (S/(m s)) |
| --- | --- | --- | --- | --- | --- | --- | --- | --- |
| 300 | 10¹⁷ | −0.260 | +1005 | +974 | +998 | +989 | +985 | 2.62×10¹³ |
| 300 | 3×10¹⁷ | −0.231 | +911 | +880 | +904 | +894 | +890 | 7.85×10¹³ |
| 300 | 10¹⁸ | −0.200 | +807 | +776 | +800 | +790 | +786 | 2.62×10¹⁴ |
| 300 | 3×10¹⁸ | −0.172 | +712 | +681 | +705 | +696 | +692 | 7.85×10¹⁴ |
| 300 | 10¹⁹ | −0.141 | +608 | +578 | +601 | +592 | +588 | 2.61×10¹⁵ |
| 300 | 3×10¹⁹ | −0.112 | +514 | +483 | +507 | +497 | +493 | 7.82×10¹⁵ |
| 300 | 10²⁰ | −0.081 | +410 | +379 | +403 | +394 | +390 | 2.59×10¹⁶ |
| 300 | 3×10²⁰ | −0.051 | +316 | +284 | +308 | +299 | +297 | 7.58×10¹⁶ |
| 300 | 10²¹ | −0.016 | +212 | +179 | +203 | +196 | +198 | 2.34×10¹⁷ |
| 600 | 10¹⁷ | −0.556 | +1068 | +1049 | +1035 | +1047 | +1039 | 1.68×10¹³ |
| 600 | 3×10¹⁷ | −0.500 | +973 | +954 | +941 | +952 | +944 | 5.03×10¹³ |
| 600 | 10¹⁸ | −0.437 | +870 | +850 | +837 | +848 | +840 | 1.68×10¹⁴ |
| 600 | 3×10¹⁸ | −0.380 | +775 | +755 | +742 | +754 | +745 | 5.03×10¹⁴ |
| 600 | 10¹⁹ | −0.318 | +671 | +652 | +639 | +650 | +642 | 1.68×10¹⁵ |
| 600 | 3×10¹⁹ | −0.261 | +577 | +557 | +544 | +555 | +547 | 5.02×10¹⁵ |
| 600 | 10²⁰ | −0.199 | +473 | +454 | +440 | +452 | +443 | 1.67×10¹⁶ |
| 600 | 3×10²⁰ | −0.141 | +379 | +359 | +345 | +357 | +349 | 4.95×10¹⁶ |
| 600 | 10²¹ | −0.075 | +276 | +258 | +240 | +254 | +244 | 1.58×10¹⁷ |
| 900 | 10¹⁷ | −0.870 | +1109 | +1103 | +1074 | +1092 | +1070 | 1.26×10¹³ |
| 900 | 3×10¹⁷ | −0.785 | +1014 | +1008 | +979 | +997 | +976 | 3.79×10¹³ |
| 900 | 10¹⁸ | −0.691 | +910 | +904 | +876 | +893 | +872 | 1.26×10¹⁴ |
| 900 | 3×10¹⁸ | −0.606 | +816 | +810 | +781 | +798 | +777 | 3.79×10¹⁴ |
| 900 | 10¹⁹ | −0.513 | +712 | +706 | +677 | +695 | +674 | 1.26×10¹⁵ |
| 900 | 3×10¹⁹ | −0.427 | +617 | +611 | +583 | +600 | +579 | 3.78×10¹⁵ |
| 900 | 10²⁰ | −0.333 | +514 | +508 | +479 | +496 | +475 | 1.26×10¹⁶ |
| 900 | 3×10²⁰ | −0.247 | +419 | +414 | +384 | +402 | +380 | 3.75×10¹⁶ |
| 900 | 10²¹ | −0.150 | +316 | +312 | +281 | +299 | +276 | 1.22×10¹⁷ |

With four different tenths of the k-points left out of the fit, the mean S at 300 K and 10¹⁹ holes per cm³ is +592.2, +591.8, +591.7 and +592.0.

With electrons, BoltzTraP2's sums give the following, with S in μV/K:

| T (K) | Net doping per cm³ | Fermi level into the band (eV) | S xx | S yy | S zz | Mean S | Mean S in the second model | σ/τ (S/(m s)) |
| --- | --- | --- | --- | --- | --- | --- | --- | --- |
| 300 | 10¹⁷ | −0.149 | −714 | −703 | −715 | −711 | −648 | 2.21×10¹⁵ |
| 300 | 3×10¹⁷ | −0.120 | −619 | −608 | −620 | −617 | −554 | 6.62×10¹⁵ |
| 300 | 10¹⁸ | −0.089 | −516 | −504 | −517 | −513 | −450 | 2.20×10¹⁶ |
| 300 | 3×10¹⁸ | −0.060 | −422 | −410 | −423 | −419 | −357 | 6.60×10¹⁶ |
| 300 | 10¹⁹ | −0.027 | −320 | −308 | −321 | −318 | −257 | 2.19×10¹⁷ |
| 300 | 3×10¹⁹ | +0.006 | −232 | −218 | −233 | −229 | −171 | 6.44×10¹⁷ |
| 300 | 10²⁰ | +0.053 | −145 | −127 | −147 | −142 | −91 | 2.04×10¹⁸ |
| 300 | 3×10²⁰ | +0.119 | −86 | −53 | −84 | −79 | −34 | 5.42×10¹⁸ |
| 300 | 10²¹ | +0.234 | −33 | +24 | −4 | −17 | +7 | 1.18×10¹⁹ |
| 600 | 10¹⁷ | −0.360 | −809 | −773 | −803 | −799 | −740 | 1.80×10¹⁵ |
| 600 | 3×10¹⁷ | −0.303 | −714 | −679 | −708 | −705 | −645 | 5.40×10¹⁵ |
| 600 | 10¹⁸ | −0.241 | −611 | −575 | −604 | −601 | −542 | 1.80×10¹⁶ |
| 600 | 3×10¹⁸ | −0.183 | −516 | −480 | −510 | −506 | −447 | 5.39×10¹⁶ |
| 600 | 10¹⁹ | −0.120 | −413 | −377 | −407 | −403 | −344 | 1.79×10¹⁷ |
| 600 | 3×10¹⁹ | −0.060 | −320 | −283 | −313 | −310 | −252 | 5.30×10¹⁷ |
| 600 | 10²⁰ | +0.011 | −222 | −181 | −213 | −211 | −155 | 1.69×10¹⁸ |
| 600 | 3×10²⁰ | +0.093 | −138 | −89 | −125 | −125 | −76 | 4.50×10¹⁸ |
| 600 | 10²¹ | +0.223 | −45 | +18 | −20 | −29 | +2 | 9.70×10¹⁸ |
| 900 | 10¹⁷ | −0.596 | −848 | −807 | −839 | −838 | −788 | 1.41×10¹⁵ |
| 900 | 3×10¹⁷ | −0.511 | −754 | −712 | −745 | −743 | −694 | 4.22×10¹⁵ |
| 900 | 10¹⁸ | −0.417 | −650 | −608 | −641 | −639 | −590 | 1.41×10¹⁶ |
| 900 | 3×10¹⁸ | −0.332 | −555 | −513 | −546 | −545 | −495 | 4.21×10¹⁶ |
| 900 | 10¹⁹ | −0.238 | −452 | −410 | −443 | −441 | −392 | 1.40×10¹⁷ |
| 900 | 3×10¹⁹ | −0.151 | −357 | −315 | −348 | −347 | −298 | 4.15×10¹⁷ |
| 900 | 10²⁰ | −0.050 | −255 | −211 | −245 | −244 | −197 | 1.33×10¹⁸ |
| 900 | 3×10²⁰ | +0.054 | −162 | −115 | −151 | −151 | −109 | 3.56×10¹⁸ |
| 900 | 10²¹ | +0.205 | −54 | −1 | −47 | −47 | −17 | 7.92×10¹⁸ |

With four different tenths of the k-points left out of the fit, the mean S at 300 K and 10¹⁹ electrons per cm³ is −318.0, −317.7, −318.7 and −318.2.

### Limits

The error bar on a Seebeck coefficient from the bands alone is its largest change when a tenth of the k-points is left out of the fit. That covers the sampling alone, and not the functional or the model. No power factor is given for holes. The holes' conductivity mass is over 3 electron masses, so they would go only about an atomic spacing between collisions, and band transport doesn't describe them. No power factor is given for electrons. It would need the static permittivity and the elastic constants of this cell from DFT. The holes are so heavy that they may hop, and the Seebeck coefficient of a band then doesn't apply. The bands are taken as rigid, and as they are at 0 K. Whether the crystal can be doped so far, or survives these temperatures, isn't decided here.
